# Thermoelectric transport: Eu3Nb4CrO16, polymorph S2

The bands are VASP's, in r²SCAN, with a Hubbard U where the polymorph has one.

The nominal charges in Eu3Nb4CrO16 are Eu +3, Nb +5, Cr +3 and O -2.

## Thermoelectric transport in Eu3Nb4CrO16 (S2)

The values are those of state S2, which stands for the polymorph. The bands, and any rates of scattering, are those of the calculation of the carriers.

### From the bands alone

The Seebeck coefficient S is the mean entropy that a carrier takes with it, over its charge. It depends on how the time between collisions changes with energy, and not on its size, so with few carriers, all of one kind, the bands nearly settle it. Rigid bands are filled to each doping. Two simple models show how much it hangs on the scattering: one time for all carriers, and a rate in proportion to the density of states, as sound waves give. σ/τ is the conductivity for each second of that one time. A mean S is tr(σS)/tr σ, in which each direction counts by its conductivity, so off-diagonal terms can put it outside the three entries shown. The second model's rate can turn the sign of S, which is that model's doing and no prediction. Where heat excites about as many carriers as the doping gives, electrons and holes cancel in S, which then hangs on the gap and on the ratio of their times.

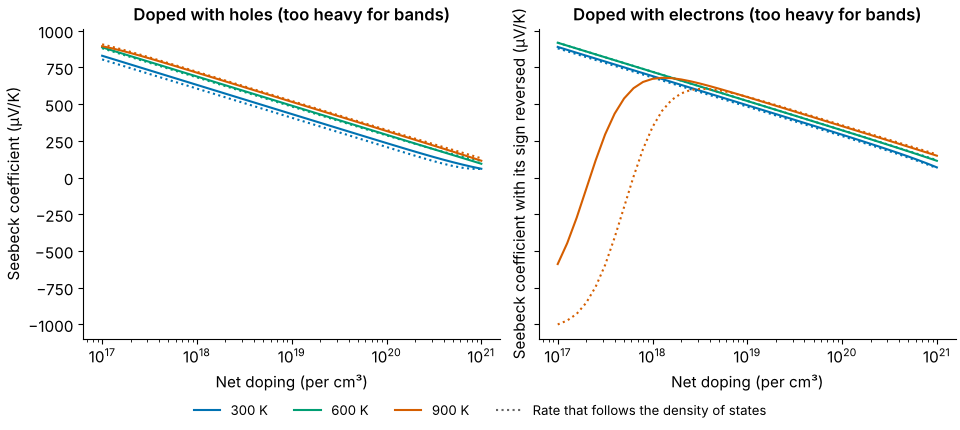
The Seebeck coefficient of Eu3Nb4CrO16 (S2) from its bands alone, for grains side by side. Solid lines give every carrier the same time between collisions, and dotted ones a rate of scattering in proportion to the density of states. Where the carriers are too heavy for bands, the values are only formal.

With holes, which are too heavy for band transport, so that these are formal values, BoltzTraP2's sums give the following, with S in μV/K:

| T (K) | Net doping per cm³ | Fermi level into the band (eV) | S xx | S yy | S zz | Mean S | Mean S in the second model | σ/τ (S/(m s)) |
| --- | --- | --- | --- | --- | --- | --- | --- | --- |
| 300 | 10¹⁷ | −0.202 | +850 | +817 | +839 | +830 | +805 | 2.06×10¹⁴ |
| 300 | 3×10¹⁷ | −0.174 | +756 | +722 | +744 | +735 | +710 | 6.17×10¹⁴ |
| 300 | 10¹⁸ | −0.143 | +652 | +619 | +640 | +631 | +606 | 2.06×10¹⁵ |
| 300 | 3×10¹⁸ | −0.114 | +557 | +524 | +546 | +537 | +512 | 6.16×10¹⁵ |
| 300 | 10¹⁹ | −0.083 | +454 | +420 | +443 | +433 | +408 | 2.05×10¹⁶ |
| 300 | 3×10¹⁹ | −0.053 | +360 | +325 | +349 | +339 | +313 | 6.10×10¹⁶ |
| 300 | 10²⁰ | −0.019 | +258 | +221 | +250 | +235 | +209 | 1.98×10¹⁷ |
| 300 | 3×10²⁰ | +0.019 | +170 | +126 | +165 | +144 | +116 | 5.46×10¹⁷ |
| 300 | 10²¹ | +0.081 | +83 | +36 | +65 | +60 | +59 | 1.31×10¹⁸ |
| 600 | 10¹⁷ | −0.448 | +906 | +872 | +912 | +887 | +881 | 1.47×10¹⁴ |
| 600 | 3×10¹⁷ | −0.391 | +811 | +777 | +818 | +792 | +786 | 4.40×10¹⁴ |
| 600 | 10¹⁸ | −0.329 | +707 | +673 | +714 | +689 | +682 | 1.46×10¹⁵ |
| 600 | 3×10¹⁸ | −0.272 | +612 | +578 | +619 | +594 | +588 | 4.39×10¹⁵ |
| 600 | 10¹⁹ | −0.210 | +509 | +475 | +515 | +490 | +484 | 1.46×10¹⁶ |
| 600 | 3×10¹⁹ | −0.152 | +414 | +380 | +421 | +396 | +390 | 4.36×10¹⁶ |
| 600 | 10²⁰ | −0.087 | +310 | +276 | +318 | +292 | +288 | 1.42×10¹⁷ |
| 600 | 3×10²⁰ | −0.023 | +215 | +182 | +226 | +198 | +198 | 4.02×10¹⁷ |
| 600 | 10²¹ | +0.068 | +105 | +83 | +132 | +94 | +113 | 1.09×10¹⁸ |
| 900 | 10¹⁷ | −0.699 | +904 | +886 | +939 | +895 | +908 | 1.31×10¹⁴ |
| 900 | 3×10¹⁷ | −0.621 | +828 | +804 | +862 | +816 | +823 | 3.53×10¹⁴ |
| 900 | 10¹⁸ | −0.529 | +727 | +703 | +761 | +715 | +721 | 1.16×10¹⁵ |
| 900 | 3×10¹⁸ | −0.444 | +633 | +608 | +667 | +620 | +626 | 3.47×10¹⁵ |
| 900 | 10¹⁹ | −0.350 | +529 | +504 | +563 | +516 | +522 | 1.15×10¹⁶ |
| 900 | 3×10¹⁹ | −0.264 | +434 | +410 | +469 | +422 | +428 | 3.45×10¹⁶ |
| 900 | 10²⁰ | −0.168 | +330 | +306 | +366 | +318 | +325 | 1.13×10¹⁷ |
| 900 | 3×10²⁰ | −0.075 | +233 | +211 | +273 | +222 | +232 | 3.24×10¹⁷ |
| 900 | 10²¹ | +0.048 | +123 | +106 | +178 | +115 | +131 | 9.16×10¹⁷ |

With four different tenths of the k-points left out of the fit, the mean S at 300 K and 10¹⁹ holes per cm³ is +432.2, +433.0, +432.7 and +432.4.

With electrons, which are too heavy for band transport, so that these are formal values, BoltzTraP2's sums give the following, with S in μV/K:

| T (K) | Net doping per cm³ | Fermi level into the band (eV) | S xx | S yy | S zz | Mean S | Mean S in the second model | σ/τ (S/(m s)) |
| --- | --- | --- | --- | --- | --- | --- | --- | --- |
| 300 | 10¹⁷ | −0.249 | −894 | −885 | −908 | −890 | −880 | 1.36×10¹³ |
| 300 | 3×10¹⁷ | −0.221 | −799 | −790 | −813 | −795 | −786 | 4.09×10¹³ |
| 300 | 10¹⁸ | −0.190 | −695 | −686 | −709 | −692 | −682 | 1.36×10¹⁴ |
| 300 | 3×10¹⁸ | −0.161 | −601 | −591 | −614 | −597 | −587 | 4.08×10¹⁴ |
| 300 | 10¹⁹ | −0.130 | −497 | −487 | −511 | −493 | −483 | 1.36×10¹⁵ |
| 300 | 3×10¹⁹ | −0.102 | −402 | −392 | −416 | −398 | −388 | 4.04×10¹⁵ |
| 300 | 10²⁰ | −0.070 | −296 | −287 | −311 | −292 | −283 | 1.31×10¹⁶ |
| 300 | 3×10²⁰ | −0.040 | −197 | −187 | −215 | −193 | −184 | 3.65×10¹⁶ |
| 300 | 10²¹ | −0.002 | −74 | −63 | −109 | −70 | −65 | 9.01×10¹⁶ |
| 600 | 10¹⁷ | −0.522 | −927 | −905 | −1039 | −919 | −919 | 6.50×10¹² |
| 600 | 3×10¹⁷ | −0.465 | −832 | −810 | −944 | −824 | −824 | 1.95×10¹³ |
| 600 | 10¹⁸ | −0.403 | −729 | −706 | −840 | −720 | −721 | 6.50×10¹³ |
| 600 | 3×10¹⁸ | −0.346 | −634 | −612 | −746 | −626 | −626 | 1.95×10¹⁴ |
| 600 | 10¹⁹ | −0.284 | −530 | −508 | −642 | −522 | −522 | 6.48×10¹⁴ |
| 600 | 3×10¹⁹ | −0.227 | −435 | −413 | −548 | −427 | −427 | 1.93×10¹⁵ |
| 600 | 10²⁰ | −0.164 | −331 | −308 | −445 | −322 | −323 | 6.31×10¹⁵ |
| 600 | 3×10²⁰ | −0.104 | −234 | −210 | −354 | −225 | −227 | 1.78×10¹⁶ |
| 600 | 10²¹ | −0.031 | −127 | −93 | −264 | −115 | −119 | 4.76×10¹⁶ |
| 900 | 10¹⁷ | −0.794 | +474 | +719 | +503 | +588 | +1000 | 1.93×10¹³ |
| 900 | 3×10¹⁷ | −0.717 | −377 | −64 | −414 | −255 | +631 | 1.84×10¹³ |
| 900 | 10¹⁸ | −0.625 | −702 | −617 | −795 | −673 | −344 | 4.42×10¹³ |
| 900 | 3×10¹⁸ | −0.539 | −659 | −618 | −758 | −645 | −603 | 1.28×10¹⁴ |
| 900 | 10¹⁹ | −0.446 | −561 | −526 | −661 | −549 | −550 | 4.25×10¹⁴ |
| 900 | 3×10¹⁹ | −0.360 | −467 | −432 | −567 | −455 | −460 | 1.27×10¹⁵ |
| 900 | 10²⁰ | −0.266 | −363 | −327 | −464 | −351 | −357 | 4.16×10¹⁵ |
| 900 | 3×10²⁰ | −0.177 | −268 | −230 | −369 | −255 | −262 | 1.19×10¹⁶ |
| 900 | 10²¹ | −0.072 | −164 | −118 | −263 | −149 | −158 | 3.40×10¹⁶ |

With four different tenths of the k-points left out of the fit, the mean S at 300 K and 10¹⁹ electrons per cm³ is −492.9, −492.9, −492.9 and −492.9.

### Limits

The error bar on a Seebeck coefficient from the bands alone is its largest change when a tenth of the k-points is left out of the fit. That covers the sampling alone, and not the functional or the model. U − J is 2.9 eV on Cr d, as fixed by matching half of HSE06's gap in this compound; 5.6 eV on Eu f, as fixed by matching HSE06's gap in this compound. In the run that relaxed it, with no Hubbard term, the cell was a metal. The moments were started opposed, as in the lowest of the calculated orders that fit this cell, with a net 6 μB, and the cell ended with 6.0. That state is kept at every temperature. That parts the two spins' edges by 743 meV for holes and 4 meV for electrons. Once heat disorders the moments both spins would count alike, which can double a band's effective density of states and add up to (k/e) ln 2 to the size of its Seebeck coefficient. Spin–orbit coupling is left out, though it's strong in the open f shell of Eu. So the moments are of spin alone, and wherever f states carry the current these values may be off by far more than their error bars. Any open shell's filling is the one in which the run settled, and wasn't compared with others. No power factor is given. Moments that heat has disordered would scatter the carriers and change their bands, which this calculation leaves out. The holes are so heavy that they may hop, and the Seebeck coefficient of a band then doesn't apply. The electrons are so heavy that they may hop, and the Seebeck coefficient of a band then doesn't apply. The bands are taken as rigid, and as they are at 0 K. Whether the crystal can be doped so far, or survives these temperatures, isn't decided here.
